# Inelastic neutron scattering: Sr3Y13Al4, polymorph F1

Sr3Y13Al4 is treated as an alloy, with no charges.

The phonons here are calculated in the learned interatomic potential that was used for the structure search.

A neutron that creates a phonon loses that phonon's energy, so the scattering at each momentum transfer Q maps the spectrum. For one mode of angular frequency ω and eigenvector e, the strength is |Σ b·exp(−Q·U·Q/2)·(Q·e)/√m|²·(n + 1)·ħ/(2ω). Σ runs over the primitive cell's N atoms, b is the natural element's coherent scattering length in pymatgen's table, U the atom's mean square displacement, m its mass and n the mode's occupation. The dynamical matrix is taken at Q with the atoms' positions in its phases, so e already holds the phase factor through which the atoms interfere. S(Q, E) is the sum of the strengths in an energy bin, averaged over the directions of Q, and divided by N and by the bin's width. Modes under 0.1 THz are left out.

Polymorph F1 is an ensemble of orderings. This covers ordering F1-1 (C2/m, 20 atoms) and ordering F1-6 (P1, 60 atoms), which stand for 95% and 5% of its weight at 300 K, each for itself and for any uncalculated orderings that are assigned to it.

## Ordering F1-1

The phonons are the learned potential's, from a supercell of 1200 atoms. In each of 40 shells of Q, 0.25 1/Å thick, 100 vectors were drawn at random. The table gives S(Q, E) in thousandths of fm² per meV and atom, averaged over ranges of Q in 1/Å. Empty rows are skipped. Below the optical modes the scattering comes from few of the vectors, and is the least sure. Warming fills the low modes, but its thermal factor also weakens every one-phonon line, so the warm spectrum can lie under the cold one at high energies.

| Energy (meV) | 20 K, Q 0 to 2 | 20 K, Q 2 to 4 | 20 K, Q 4 to 6 | 20 K, Q 6 to 8 | 20 K, Q 8 to 10 | 300 K, Q 2 to 10 |
| --- | --- | --- | --- | --- | --- | --- |
| 0.0 to 0.8 | 0.1 | 0.0 | 163.8 | 4.7 | 17.8 | 464.5 |
| 0.8 to 1.7 | 1.2 | 3.0 | 44.8 | 69.0 | 88.8 | 268.4 |
| 1.7 to 2.5 | 0.7 | 12.1 | 47.4 | 79.7 | 118.3 | 282.0 |
| 2.5 to 3.4 | 1.2 | 19.6 | 41.6 | 76.1 | 110.6 | 240.4 |
| 3.4 to 4.2 | 5.7 | 44.8 | 98.6 | 211.9 | 322.2 | 462.7 |
| 4.2 to 5.1 | 3.4 | 36.1 | 89.3 | 186.6 | 290.4 | 384.5 |
| 5.1 to 5.9 | 2.6 | 38.2 | 89.4 | 183.0 | 240.3 | 380.1 |
| 5.9 to 6.8 | 3.6 | 52.5 | 123.4 | 219.2 | 360.9 | 473.1 |
| 6.8 to 7.6 | 4.8 | 58.8 | 157.1 | 282.5 | 501.8 | 559.4 |
| 7.6 to 8.5 | 5.7 | 64.9 | 161.2 | 293.5 | 444.8 | 493.8 |
| 8.5 to 9.3 | 8.0 | 79.8 | 207.9 | 370.7 | 585.4 | 603.9 |
| 9.3 to 10.2 | 7.7 | 74.2 | 214.1 | 374.8 | 581.5 | 567.2 |
| 10.2 to 11.0 | 7.8 | 68.5 | 174.7 | 323.9 | 501.9 | 465.4 |
| 11.0 to 11.9 | 6.5 | 63.2 | 151.1 | 299.5 | 465.6 | 403.4 |
| 11.9 to 12.7 | 7.5 | 66.7 | 158.5 | 319.5 | 476.7 | 395.7 |
| 12.7 to 13.6 | 8.1 | 59.7 | 152.7 | 289.2 | 458.1 | 352.0 |
| 13.6 to 14.4 | 9.6 | 62.6 | 175.7 | 321.1 | 461.9 | 363.1 |
| 14.4 to 15.3 | 9.4 | 55.2 | 151.5 | 277.1 | 426.3 | 303.4 |
| 15.3 to 16.1 | 6.2 | 39.0 | 106.7 | 200.5 | 301.3 | 208.1 |
| 16.1 to 17.0 | 6.2 | 34.8 | 94.1 | 173.8 | 256.8 | 177.4 |
| 17.0 to 17.8 | 6.9 | 40.6 | 109.8 | 200.8 | 300.2 | 207.9 |
| 17.8 to 18.7 | 4.3 | 23.2 | 71.8 | 109.3 | 180.9 | 119.3 |
| 18.7 to 19.5 | 2.9 | 14.6 | 44.4 | 72.5 | 103.7 | 70.9 |
| 19.5 to 20.4 | 3.3 | 15.6 | 44.3 | 86.6 | 116.1 | 76.9 |
| 20.4 to 21.2 | 3.7 | 19.5 | 42.7 | 96.9 | 145.2 | 85.8 |
| 21.2 to 22.1 | 0.7 | 4.4 | 9.8 | 19.6 | 42.9 | 20.5 |
| 22.1 to 22.9 | 0.7 | 3.9 | 12.9 | 18.8 | 27.1 | 17.2 |
| 22.9 to 23.8 | 0.7 | 4.8 | 9.6 | 21.4 | 30.2 | 16.8 |
| 23.8 to 24.6 | 1.9 | 9.4 | 24.3 | 44.3 | 69.6 | 36.8 |
| 24.6 to 25.5 | 2.4 | 12.3 | 31.1 | 55.2 | 89.2 | 45.0 |
| 25.5 to 26.3 | 0.5 | 2.4 | 5.7 | 11.1 | 20.2 | 9.3 |
| 28.0 to 28.8 | 0.7 | 4.1 | 10.0 | 16.4 | 30.1 | 14.1 |
| 28.8 to 29.7 | 1.1 | 7.6 | 16.7 | 27.0 | 43.3 | 21.9 |
| 29.7 to 30.5 | 3.8 | 20.1 | 47.6 | 88.0 | 128.8 | 64.1 |
| 30.5 to 31.4 | 2.9 | 11.9 | 33.3 | 55.3 | 76.3 | 39.7 |
| 31.4 to 32.2 | 1.0 | 4.0 | 13.2 | 18.4 | 26.4 | 14.0 |
| 32.2 to 33.1 | 0.4 | 1.6 | 4.5 | 10.6 | 13.7 | 6.6 |

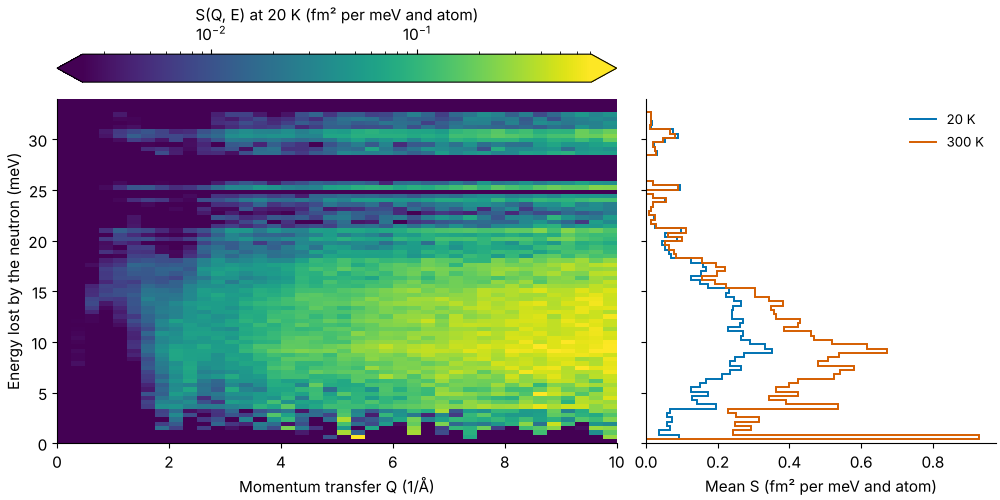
The coherent one-phonon scattering by a powder of ordering F1-1 at 20 K (left, on a logarithmic scale), and its mean over Q from 2 to 10 1/Å at two temperatures (right). The speckle comes from sampling 100 vectors in each shell of Q.

These are the peaks of the mean spectrum at 20 K. A peak is a bin, 0.42 meV wide, that stands over three combined standard errors above the dip between it and any higher one. The search starts after the first bin that lies wholly above 0.1 THz, and at most the ten highest are listed.

| Energy (meV) | THz | S (fm² per meV and atom) | Standard error of S over ten batches of directions |
| --- | --- | --- | --- |
| 3.6 | 0.87 | 0.1965 | ±0.0148 |
| 9.1 | 2.21 | 0.3502 | ±0.0097 |
| 12.1 | 2.92 | 0.2706 | ±0.0036 |
| 17.2 | 4.15 | 0.1679 | ±0.0043 |
| 20.2 | 4.87 | 0.0859 | ±0.0025 |
| 21.0 | 5.08 | 0.0982 | ±0.0041 |
| 24.0 | 5.80 | 0.0540 | ±0.0019 |
| 25.2 | 6.10 | 0.0938 | ±0.0028 |
| 30.3 | 7.33 | 0.0892 | ±0.0020 |

## Ordering F1-6

The phonons are the learned potential's, from a supercell of 1320 atoms. In each of 40 shells of Q, 0.25 1/Å thick, 100 vectors were drawn at random. The table gives S(Q, E) in thousandths of fm² per meV and atom, averaged over ranges of Q in 1/Å. Empty rows are skipped. Below the optical modes the scattering comes from few of the vectors, and is the least sure. Warming fills the low modes, but its thermal factor also weakens every one-phonon line, so the warm spectrum can lie under the cold one at high energies.

| Energy (meV) | 20 K, Q 0 to 2 | 20 K, Q 2 to 4 | 20 K, Q 4 to 6 | 20 K, Q 6 to 8 | 20 K, Q 8 to 10 | 300 K, Q 2 to 10 |
| --- | --- | --- | --- | --- | --- | --- |
| 0.0 to 0.8 | 0.0 | 0.4 | 0.3 | 0.2 | 11.8 | 12.8 |
| 0.8 to 1.7 | 0.8 | 12.5 | 39.1 | 96.5 | 148.9 | 453.4 |
| 1.7 to 2.5 | 1.2 | 16.2 | 64.6 | 77.7 | 187.0 | 404.8 |
| 2.5 to 3.4 | 1.6 | 12.6 | 43.5 | 132.4 | 160.1 | 331.9 |
| 3.4 to 4.2 | 2.9 | 28.1 | 75.7 | 133.0 | 224.0 | 360.1 |
| 4.2 to 5.1 | 3.7 | 35.9 | 98.1 | 186.1 | 341.6 | 441.3 |
| 5.1 to 5.9 | 4.1 | 48.4 | 115.5 | 234.8 | 332.2 | 477.9 |
| 5.9 to 6.8 | 4.5 | 61.8 | 137.0 | 268.4 | 417.9 | 536.8 |
| 6.8 to 7.6 | 5.1 | 70.1 | 164.1 | 307.7 | 457.2 | 561.3 |
| 7.6 to 8.5 | 5.4 | 65.8 | 159.8 | 328.5 | 455.7 | 517.8 |
| 8.5 to 9.3 | 7.9 | 72.3 | 205.9 | 374.2 | 542.3 | 575.0 |
| 9.3 to 10.2 | 8.5 | 76.8 | 211.9 | 379.2 | 569.6 | 562.0 |
| 10.2 to 11.0 | 8.0 | 66.0 | 177.2 | 326.0 | 517.1 | 461.4 |
| 11.0 to 11.9 | 7.4 | 63.0 | 168.4 | 304.7 | 465.3 | 405.2 |
| 11.9 to 12.7 | 7.0 | 65.2 | 164.5 | 306.4 | 449.4 | 378.6 |
| 12.7 to 13.6 | 8.1 | 57.1 | 164.3 | 279.3 | 443.8 | 343.0 |
| 13.6 to 14.4 | 9.2 | 62.7 | 165.8 | 297.3 | 454.8 | 343.5 |
| 14.4 to 15.3 | 8.4 | 54.9 | 147.0 | 256.1 | 396.2 | 282.8 |
| 15.3 to 16.1 | 6.9 | 43.4 | 113.1 | 201.5 | 310.5 | 213.1 |
| 16.1 to 17.0 | 6.7 | 38.5 | 109.4 | 190.9 | 294.8 | 198.6 |
| 17.0 to 17.8 | 6.7 | 35.2 | 103.4 | 193.1 | 294.2 | 195.7 |
| 17.8 to 18.7 | 3.6 | 20.6 | 55.1 | 98.7 | 169.5 | 104.4 |
| 18.7 to 19.5 | 2.8 | 17.2 | 42.7 | 86.9 | 121.5 | 79.6 |
| 19.5 to 20.4 | 3.6 | 18.3 | 45.8 | 89.0 | 125.9 | 81.0 |
| 20.4 to 21.2 | 3.5 | 18.3 | 46.0 | 85.4 | 128.9 | 78.6 |
| 21.2 to 22.1 | 0.4 | 3.2 | 6.3 | 16.8 | 25.4 | 13.8 |
| 22.1 to 22.9 | 0.8 | 4.2 | 9.4 | 21.7 | 34.3 | 18.0 |
| 22.9 to 23.8 | 1.0 | 5.7 | 16.5 | 24.7 | 45.0 | 22.8 |
| 23.8 to 24.6 | 2.0 | 9.9 | 23.1 | 42.7 | 64.8 | 34.8 |
| 24.6 to 25.5 | 1.5 | 8.1 | 16.2 | 34.6 | 52.6 | 26.7 |
| 25.5 to 26.3 | 0.9 | 4.8 | 10.8 | 21.2 | 33.1 | 16.5 |
| 28.0 to 28.9 | 1.4 | 5.2 | 11.4 | 24.6 | 34.7 | 17.4 |
| 28.9 to 29.7 | 1.6 | 9.1 | 22.5 | 36.5 | 67.1 | 30.2 |
| 29.7 to 30.6 | 3.8 | 17.2 | 45.5 | 81.2 | 123.2 | 58.7 |
| 30.6 to 31.4 | 2.2 | 10.5 | 23.1 | 46.0 | 67.1 | 32.5 |
| 31.4 to 32.3 | 0.9 | 3.9 | 12.4 | 19.0 | 29.9 | 14.4 |
| 32.3 to 33.1 | 0.4 | 1.7 | 4.4 | 8.0 | 12.6 | 5.8 |

These are the peaks of the mean spectrum at 20 K. A peak is a bin, 0.42 meV wide, that stands over three combined standard errors above the dip between it and any higher one. The search starts after the first bin that lies wholly above 0.1 THz, and at most the ten highest are listed.

| Energy (meV) | THz | S (fm² per meV and atom) | Standard error of S over ten batches of directions |
| --- | --- | --- | --- |
| 9.5 | 2.31 | 0.3217 | ±0.0049 |
| 13.8 | 3.34 | 0.2586 | ±0.0054 |
| 16.8 | 4.05 | 0.1864 | ±0.0045 |
| 18.9 | 4.57 | 0.0950 | ±0.0026 |
| 19.7 | 4.77 | 0.0739 | ±0.0019 |
| 21.0 | 5.08 | 0.0899 | ±0.0033 |
| 24.4 | 5.90 | 0.0354 | ±0.0011 |
| 26.1 | 6.31 | 0.0270 | ±0.0011 |
| 28.6 | 6.93 | 0.0379 | ±0.0019 |
| 30.3 | 7.34 | 0.0807 | ±0.0023 |

## Limits

The bars cover the sampling alone. Incoherent scattering, absorption, scattering by several phonons and the modes' widths are left out, as is which Q and E an instrument can reach.
